# The vibrations of Mn5Co3F26

The nominal charges in Mn5Co3F26 are Mn +4, Co +2 and F -1. These are the harmonic vibrations of its low states, in a learned interatomic potential.

## S1, at 0.0 meV/atom

Harmonic phonons, in a supercell of 136 atoms: the mean frequency is 9.54 THz and the highest 23.23 THz.
This small supercell only interpolates most wave vectors, so imaginary modes in it are weak evidence of instability. They came out at q = (0, 0, 0.5), 1.48i THz (its cell is too large to follow).
On the mesh, 0.2% of the modes came out below 0.3i THz. Imaginary modes count as real in what follows.
The zero-point energy is 59.2 meV/atom. The vibrational free energy is 28.4 meV/atom at 300 K and -195.7 at 900 K, with entropies of 2.61 and 5.61 k per atom.

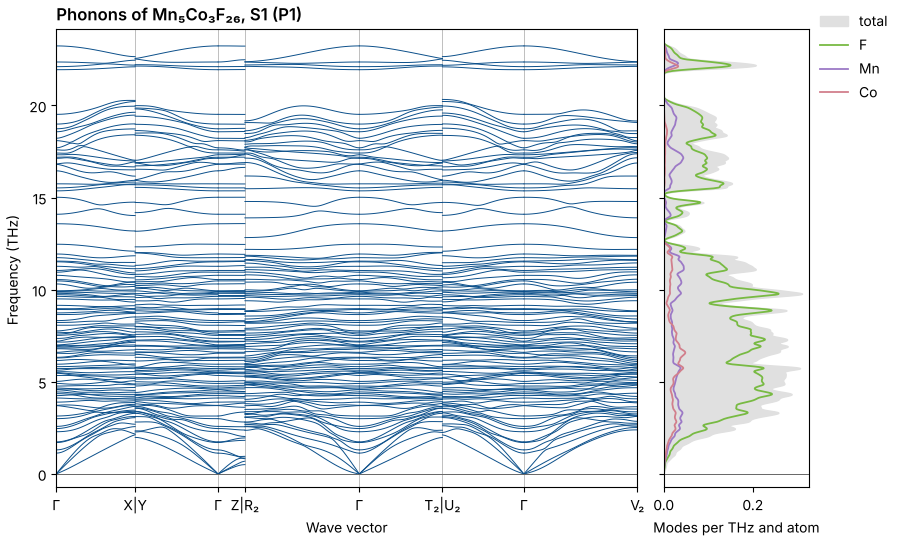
The phonon dispersion of S1, the lowest state, and its density of states by element, from finite displacements in a supercell of 1088 atoms in the learned potential, with no splitting of longitudinal and transverse optical modes at Γ. No branch is imaginary. The search's smaller supercell had given 1.48i THz at q = (0, 0, 0.5), which this one doesn't bear out. The top tenth of the frequency range, which ends near 23.2 THz, is 72% F and 16% Mn by kinetic energy, and the lowest 15% of the modes are 68% F and 19% Mn.

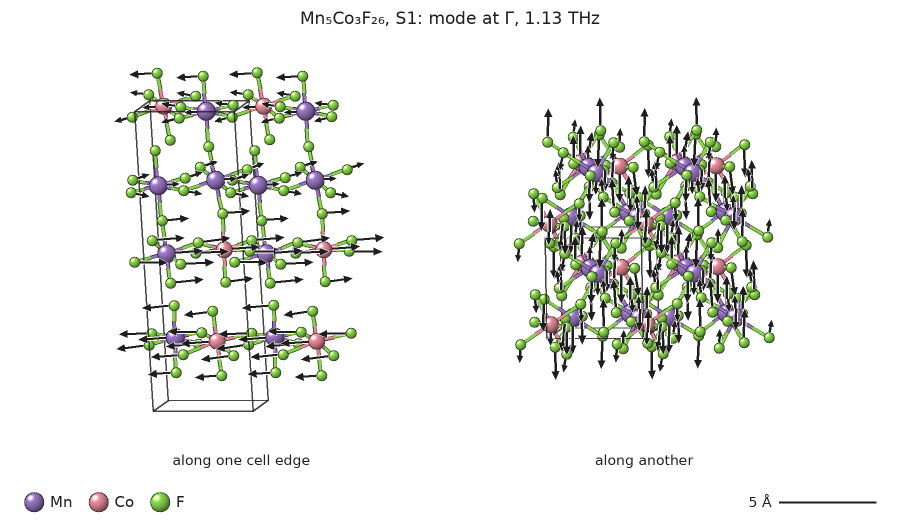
The lowest optical mode at Γ, in S1: 1.13 THz (38 cm⁻¹). By kinetic energy it is 52% F, 25% Mn and 23% Co. The arrows give the atoms' displacements, much enlarged and seen along two edges of the cell. Those under 15% of the largest are left out.

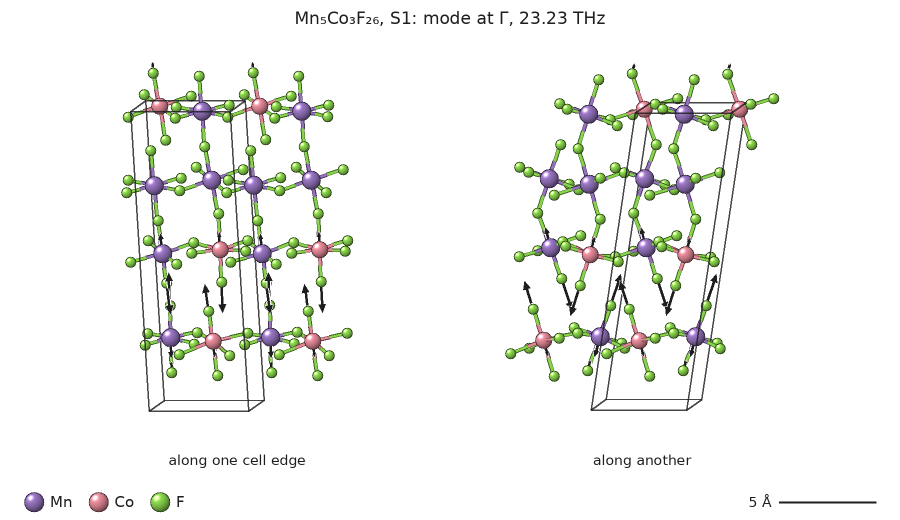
The highest mode at Γ, in S1: 23.23 THz (775 cm⁻¹). By kinetic energy it is 68% F, 20% Mn and 12% Co. The arrows give the atoms' displacements, much enlarged and seen along two edges of the cell. Those under 15% of the largest are left out.

## S22, at +2.9 meV/atom

Harmonic phonons, in a supercell of 136 atoms: the mean frequency is 9.49 THz and the highest 23.23 THz.
This small supercell only interpolates most wave vectors, so imaginary modes in it are weak evidence of instability. They came out at q = (0, 0, 0.5), 0.90i THz (its cell is too large to follow).
On the mesh, 0.1% of the modes came out below 0.3i THz. Imaginary modes count as real in what follows.
The zero-point energy is 58.9 meV/atom. The vibrational free energy is 27.5 meV/atom at 300 K and -198.4 at 900 K, with entropies of 2.64 and 5.64 k per atom.

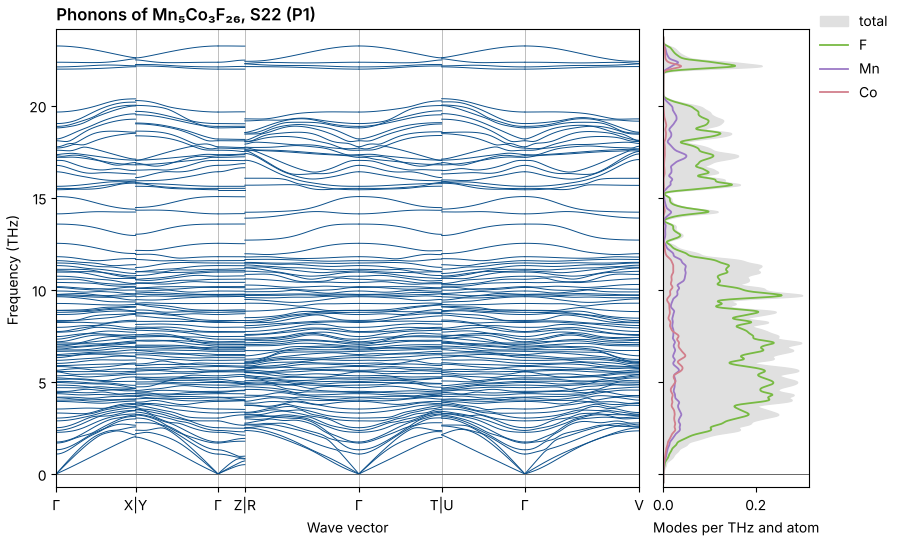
The phonon dispersion of S22, at +2.9 meV/atom, and its density of states by element, from finite displacements in a supercell of 1088 atoms in the learned potential, with no splitting of longitudinal and transverse optical modes at Γ. No branch is imaginary. The search's smaller supercell had given 0.90i THz at q = (0, 0, 0.5), which this one doesn't bear out. The top tenth of the frequency range, which ends near 23.2 THz, is 72% F and 15% Mn by kinetic energy, and the lowest 15% of the modes are 69% F and 18% Mn.

## S37, at +6.2 meV/atom

Harmonic phonons, in a supercell of 136 atoms: the mean frequency is 9.48 THz and the highest 23.65 THz.
This small supercell only interpolates most wave vectors, so imaginary modes in it are weak evidence of instability. They came out at q = (0, 0, 0.5), 1.71i THz (its cell is too large to follow).
On the mesh, 0.2% of the modes came out below 0.3i THz. Imaginary modes count as real in what follows.
The zero-point energy is 58.8 meV/atom. The vibrational free energy is 27.5 meV/atom at 300 K and -198.3 at 900 K, with entropies of 2.64 and 5.64 k per atom.

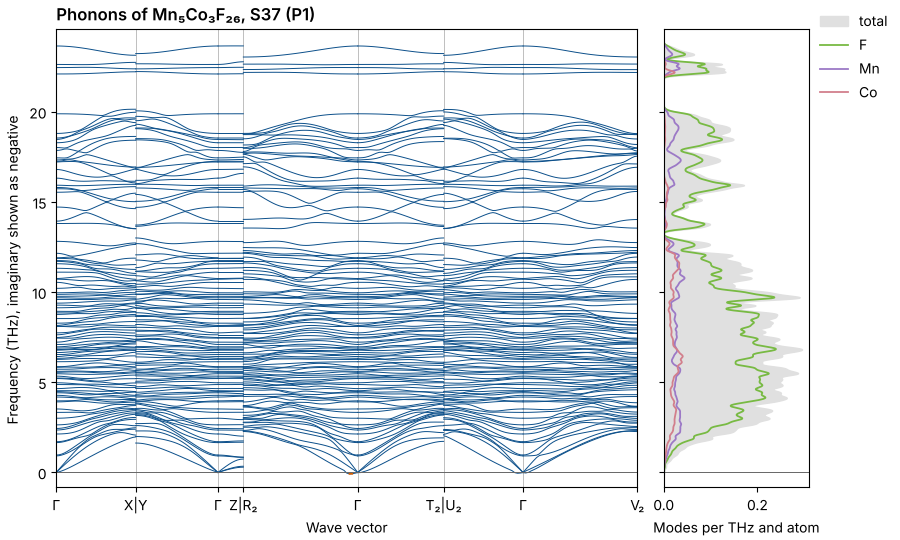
The phonon dispersion of S37, at +6.2 meV/atom, and its density of states by element, from finite displacements in a supercell of 1088 atoms in the learned potential, with no splitting of longitudinal and transverse optical modes at Γ. No branch is imaginary by more than 0.1i THz. The search's smaller supercell had given 1.71i THz at q = (0, 0, 0.5), which this one doesn't bear out. The top tenth of the frequency range, which ends near 23.7 THz, is 71% F and 22% Mn by kinetic energy, and the lowest 15% of the modes are 69% F and 19% Mn.
